# Growing a film: the amorphous limit and substrates: CrGaS3O12, polymorph F1

The nominal charges in CrGaS3O12 are Cr +3, Ga +3, S +6 and O -2.

Five copies of S1, of 102 atoms each, were melted in the learned potential at 3200 K, which is superheated and no melting point, and held there for 8 ps. Each liquid was relaxed as it stood, and also cooled from 2400 to 640 K at 55 K/ps and then relaxed.

To melt it, the crystal was expanded and heated in steps. The slowest element's mean square displacement in each step, as the median of the five, and then in each held liquid over its second half:
```
1200 K  0.21 Å²
1600 K  0.26 Å²
2000 K  1.30 Å²
2500 K  2.66 Å²
3200 K  8.50 Å²
in the liquids: 21.1 15.2 7.9 14.0 12.8 Å²
```

Energies in meV/atom at 0 K. Strongest Bragg peak (S1 has 0.31; above 0.5 not counted as a glass, a test that a recrystallised sample would pass here). Share of the nominal anions bonded to another one.
```
melt  quench   E - E(S1)  V/V(S1)  Bragg peak  paired anions
   1  at once     +255.9     1.15        0.14           0.00  not fully relaxed
   2  at once     +339.6     1.26        0.11           0.06
   3  at once     +346.2     1.20        0.17           0.03
   4  at once     +300.5     1.29        0.12           0.00  not fully relaxed
   5  at once     +259.8     1.12        0.15           0.00
   1  cooled      +292.0     1.25        0.11           0.00
   2  cooled      +297.4     1.29        0.11           0.03
   3  cooled      +287.8     1.24        0.18           0.03
   4  cooled      +251.3     1.23        0.14           0.00
   5  cooled      +275.5     1.29        0.14           0.00
at once: 5 glasses, lowest +255.9, mean +300.4, standard deviation 42.6
cooled: 5 glasses, lowest +251.3, mean +280.8, standard deviation 18.4
```

The samples are small and were cooled in picoseconds, so a real amorphous film would lie lower, and the limit is an upper bound. The standard deviation is between melts, and leaves out the error of the potential. Only lattices were compared, with nothing calculated of the interface or of reactions at it. Matches in large cells often arise by chance.

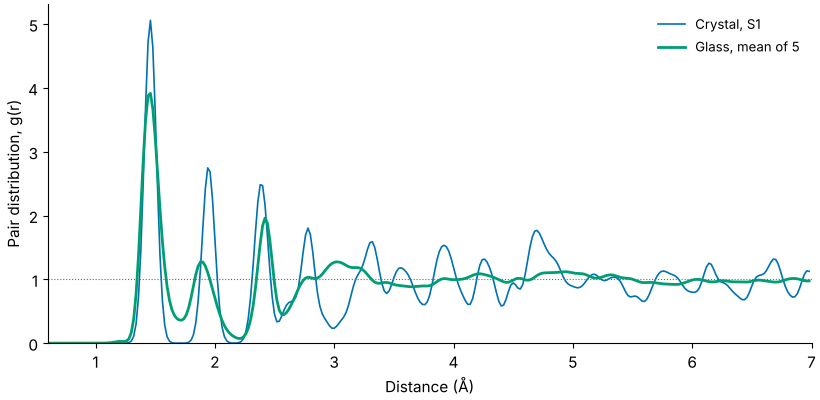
The pair distribution of all atoms in S1 and in the cooled glasses, broadened by 0.05 Å.

Each close polymorph's matches follow. Planes are indexed in the conventional cell on the first line, and a positive strain stretches the film.

```
F1: R-3, a b c 8.052 8.052 21.947, angles 90.0 90.0 120.0, from DFT, at this ordering's positions with shared sites taken as one
substrate  face        film plane  cells, film:substrate  area (Å²)  film's strains (%)
Ge         (1 1 1)     (0 0 1)                       1:4       55.4  -0.69 -0.69
GaAs       (1 1 1)     (0 0 1)                       1:4       55.3  -0.77 -0.77
CdTe       (1 1 1)     (0 0 1)                       1:3       55.3  -0.77 -0.77
SiC        (0 0 0 1)   (0 0 1)                       1:7       57.3  +1.01 +1.01
AlN        (0 0 0 1)   (0 0 1)                       1:7       58.3  +1.91 +1.91
Al2O3      (0 0 0 1)   (0 0 1)                       1:3       58.6  +2.17 +2.17
substrates that match: 10 of 29, the first 6 shown
```

Those substrates' conventional cells, in Å, as relaxed in r²SCAN+rVV10:
```
Ge       Fd-3m     5.654 5.654 5.654
GaAs     F-43m     5.649 5.649 5.649
CdTe     F-43m     6.523 6.523 6.523
SiC      P6_3mc    3.074 3.074 10.063
AlN      P6_3mc    3.101 3.101 4.969
Al2O3    R-3c      4.750 4.750 12.962
```
